# The statistical mechanics of Sr3Y13Al4

Sr3Y13Al4 is treated as an alloy, with no charges. This works out the orderings within each of its polymorphs, which polymorph is lowest at each temperature, and whether it would split into other compounds. These energies come from a learned interatomic potential, not from DFT, and are for static structures at zero pressure. Heights are in meV per atom above the lowest state that the search found. A structure is given by its space group, its conventional cell in Å and degrees, and one atom of each site, with its Wyckoff position and fractional coordinates. Wave vectors and meshes refer to the primitive cell that was calculated, which isn't always the one printed. An atom's neighbours are those within 1.2 times the distance of its nearest, with each distance scaled by the two atoms' covalent radii, and any within the sum of those radii.

## Exchanges

The energy in eV to exchange two atoms and relax, from the cheapest to the dearest exchange tried:
In S1, in a cell of 60 atoms: Al with Sr, 1.90 to 2.40; Al with Y, 0.77 to 2.47; Sr with Y, 0.19 to 1.38.
In S2, in a cell of 60 atoms: Al with Sr, 1.76 to 2.48; Al with Y, 0.74 to 2.17; Sr with Y, 0.14 to 1.25.
In S3, in a cell of 60 atoms: Al with Sr, 1.58 to 2.57; Al with Y, 0.70 to 1.57; Sr with Y, 0.48 to 1.05.

## Framework F1

Framework F1 was taken from state S1. In its cell of 60 atoms, Sr and Y share sites, which gives 1677106640 arrangements. With the shared sites taken as alike it has space group C2/m, and 12 symmetry operations map the cell on itself. 2018 distinct ones were relaxed. A lattice cluster expansion proposed most of them, by importance sampling, but every energy is the potential's own. In 2 the atoms left the framework as they relaxed.

The lowest ordering of F1:
C2/m; a 12.524, b 3.760, c 26.720, α 90.0, β 95.8, γ 90.0
Sr 4i 0.777 0.000 0.573
Sr 2d 0.000 0.500 0.500
Y 4i 0.941 0.500 0.128
Y 2b 0.000 0.500 0.000
Y 4i 0.777 0.000 0.051
Y 4i 0.782 0.500 0.821
Y 4i 0.501 0.500 0.770
Y 4i 0.564 0.500 0.647
Y 4i 0.838 0.500 0.691
Al 4i 0.609 0.500 0.089
Al 4i 0.674 0.000 0.734
Sr has 12 neighbours at 3.68–4.35 Å; Y has 11 to 14 neighbours at 3.07–3.94 Å; Al has 8 neighbours at 3.07–3.23 Å.
Volume 31.30 Å³/atom. Energy 0.0 meV/atom.

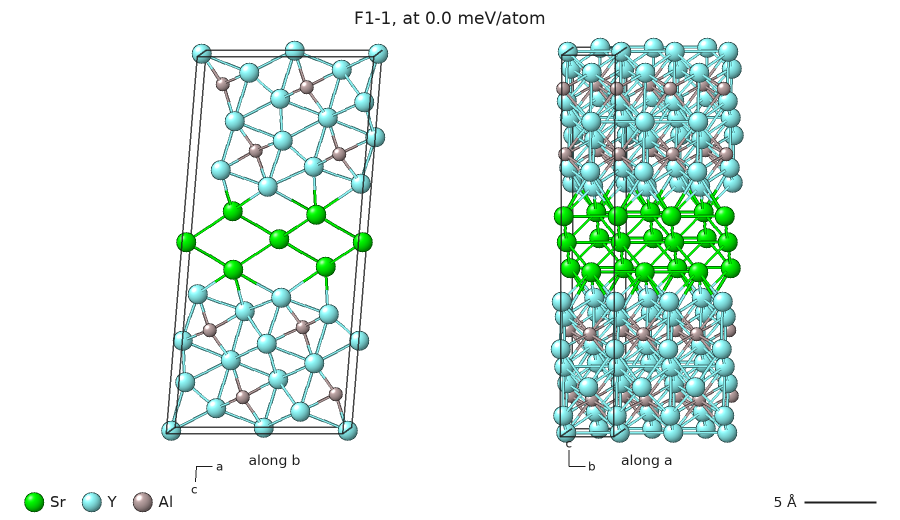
F1-1, at 0.0 meV/atom, seen along b (left) and along a (right), with its conventional cell outlined.

The special quasirandom structure of F1, relaxed:
P1; a 8.475, b 8.503, c 25.788, α 86.7, β 86.8, γ 83.9
Sr 0.009 0.010 0.248
Sr 0.573 0.584 0.139
Sr 0.895 0.549 0.051
Sr 0.767 0.775 0.945
Sr 0.503 0.502 0.501
Sr 0.970 0.621 0.192
Sr 0.173 0.834 0.999
Sr 0.659 0.327 0.754
Sr 0.165 0.834 0.503
Y 0.897 0.224 0.137
Y 0.827 0.171 0.997
Y 0.230 0.224 0.056
Y 0.110 0.417 0.940
Y 0.049 0.375 0.807
Y 0.429 0.438 0.860
Y 0.314 0.654 0.753
Y 0.248 0.578 0.628
Y 0.212 0.221 0.560
Y 0.834 0.168 0.502
Y 0.986 0.305 0.669
Y 0.082 0.087 0.380
Y 0.103 0.436 0.445
Y 0.356 0.362 0.333
Y 0.293 0.291 0.193
Y 0.489 0.489 0.993
Y 0.707 0.714 0.807
Y 0.100 0.755 0.860
Y 0.988 0.978 0.754
Y 0.913 0.922 0.626
Y 0.885 0.543 0.562
Y 0.640 0.654 0.667
Y 0.754 0.411 0.377
Y 0.782 0.793 0.441
Y 0.026 0.680 0.337
Y 0.684 0.350 0.250
Y 0.232 0.899 0.136
Y 0.553 0.917 0.054
Y 0.432 0.112 0.939
Y 0.371 0.037 0.807
Y 0.764 0.096 0.861
Y 0.586 0.245 0.624
Y 0.567 0.898 0.558
Y 0.314 0.978 0.668
Y 0.415 0.760 0.376
Y 0.456 0.117 0.443
Y 0.682 0.028 0.333
Y 0.355 0.692 0.251
Y 0.609 0.976 0.193
Al 0.245 0.552 0.094
Al 0.097 0.094 0.897
Al 0.310 0.305 0.716
Al 0.028 0.354 0.290
Al 0.882 0.905 0.096
Al 0.770 0.431 0.899
Al 0.969 0.637 0.716
Al 0.693 0.695 0.288
Al 0.565 0.244 0.095
Al 0.434 0.774 0.896
Al 0.642 0.976 0.716
Al 0.356 0.035 0.287
Sr has 12 or 14 neighbours at 3.11–4.06 Å (uncounted ones from 3.96); Y has 11 to 14 neighbours at 2.99–4.14 Å (uncounted ones from 4.03); Al has 8 neighbours at 2.99–3.43 Å.
Volume 30.71 Å³/atom. Energy +77.7 meV/atom.

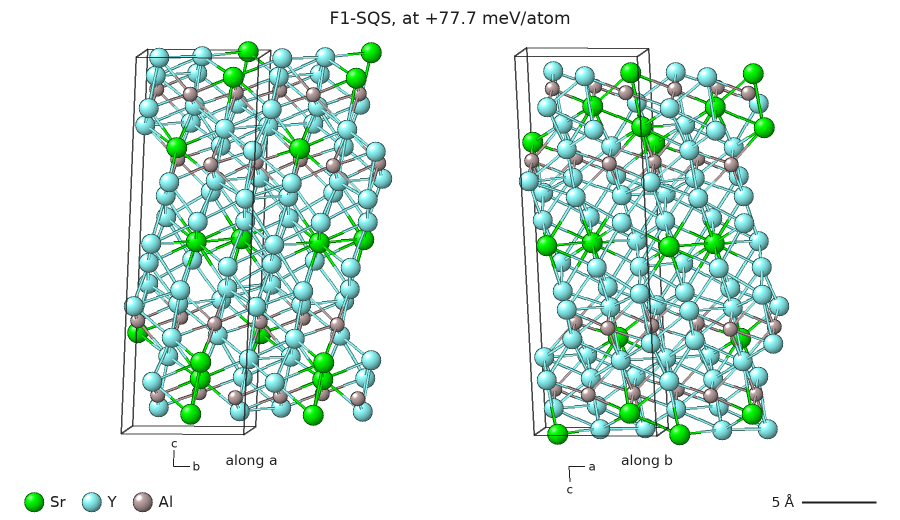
F1-SQS, at +77.7 meV/atom, seen along a (left) and along b (right), with its conventional cell outlined.

## Framework F2

Framework F2 was taken from state S2. In its cell of 60 atoms, Sr and Y share sites, which gives 1677106640 arrangements. With the shared sites taken as alike it has space group C2/m, and 12 symmetry operations map the cell on itself. 892 distinct ones were relaxed. A lattice cluster expansion proposed most of them, by importance sampling, but every energy is the potential's own.

The lowest ordering of F2:
Cm; a 12.640, b 3.720, c 26.637, α 90.0, β 93.9, γ 90.0
Sr 2a 0.077 0.500 0.763
Sr 2a 0.351 0.500 0.844
Sr 2a 0.307 0.000 0.694
Y 2a 0.254 0.500 0.575
Y 2a 0.377 0.500 0.309
Y 2a 0.115 0.000 0.896
Y 2a 0.005 0.000 0.164
Y 2a 0.025 0.000 0.619
Y 2a 0.037 0.500 0.393
Y 2a 0.282 0.500 0.976
Y 2a 0.344 0.000 0.079
Y 2a 0.318 0.500 0.445
Y 2a 0.065 0.000 0.030
Y 2a 0.096 0.000 0.496
Y 2a 0.106 0.500 0.273
Y 2a 0.276 0.000 0.201
Al 2a 0.166 0.500 0.115
Al 2a 0.217 0.000 0.359
Al 2a 0.460 0.000 0.946
Al 2a 0.421 0.000 0.532
Sr has 9 or 12 neighbours at 3.52–4.42 Å (uncounted ones from 3.49, among them Al); Y has 11 to 14 neighbours at 3.06–4.00 Å (uncounted ones from 3.93); Al has 8 neighbours at 3.06–3.49 Å.
Volume 31.24 Å³/atom. Energy +0.4 meV/atom.

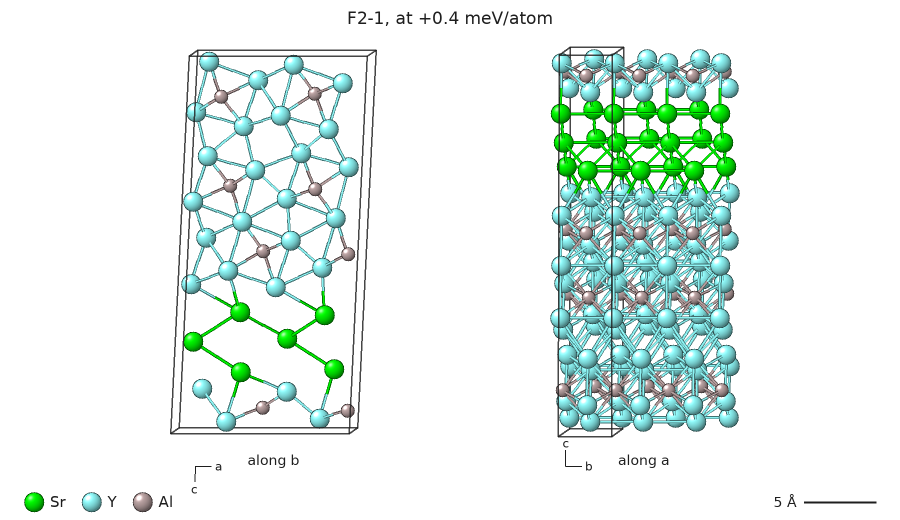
F2-1, at +0.4 meV/atom, seen along b (left) and along a (right), with its conventional cell outlined.

The special quasirandom structure of F2, relaxed:
P1; a 8.483, b 8.499, c 25.837, α 88.6, β 88.4, γ 82.6
Sr 0.212 0.540 0.691
Sr 0.993 0.007 0.359
Sr 0.124 0.464 0.036
Sr 0.087 0.088 0.494
Sr 0.212 0.545 0.167
Sr 0.960 0.626 0.287
Sr 0.407 0.055 0.399
Sr 0.333 0.666 0.837
Sr 0.410 0.744 0.985
Y 0.071 0.415 0.406
Y 0.143 0.140 0.127
Y 0.005 0.016 0.839
Y 0.853 0.197 0.602
Y 0.363 0.337 0.929
Y 0.141 0.473 0.546
Y 0.070 0.075 0.980
Y 0.899 0.232 0.237
Y 0.933 0.268 0.725
Y 0.278 0.262 0.803
Y 0.306 0.301 0.288
Y 0.738 0.734 0.408
Y 0.868 0.874 0.687
Y 0.797 0.485 0.130
Y 0.682 0.340 0.839
Y 0.666 0.338 0.364
Y 0.534 0.518 0.599
Y 0.800 0.813 0.040
Y 0.003 0.699 0.928
Y 0.802 0.799 0.546
Y 0.738 0.407 0.979
Y 0.566 0.572 0.244
Y 0.746 0.415 0.490
Y 0.620 0.601 0.724
Y 0.867 0.894 0.166
Y 0.930 0.612 0.803
Y 0.539 0.197 0.689
Y 0.479 0.809 0.127
Y 0.348 0.651 0.363
Y 0.194 0.856 0.600
Y 0.472 0.133 0.041
Y 0.684 0.021 0.928
Y 0.478 0.138 0.551
Y 0.253 0.928 0.239
Y 0.419 0.733 0.495
Y 0.268 0.950 0.724
Y 0.543 0.207 0.170
Y 0.611 0.944 0.803
Y 0.627 0.965 0.281
Al 0.013 0.348 0.894
Al 0.204 0.205 0.633
Al 0.493 0.471 0.075
Al 0.400 0.390 0.458
Al 0.671 0.671 0.891
Al 0.879 0.543 0.634
Al 0.140 0.829 0.076
Al 0.072 0.731 0.457
Al 0.334 0.004 0.891
Al 0.539 0.866 0.635
Al 0.817 0.164 0.074
Al 0.727 0.066 0.460
Sr has 12 to 14 neighbours at 3.19–4.23 Å (uncounted ones from 3.94); Y has 11 to 14 neighbours at 2.99–4.23 Å (uncounted ones from 4.03); Al has 8 neighbours at 2.99–3.44 Å (uncounted ones from 3.53, among them Al).
Volume 30.77 Å³/atom. Energy +68.0 meV/atom.

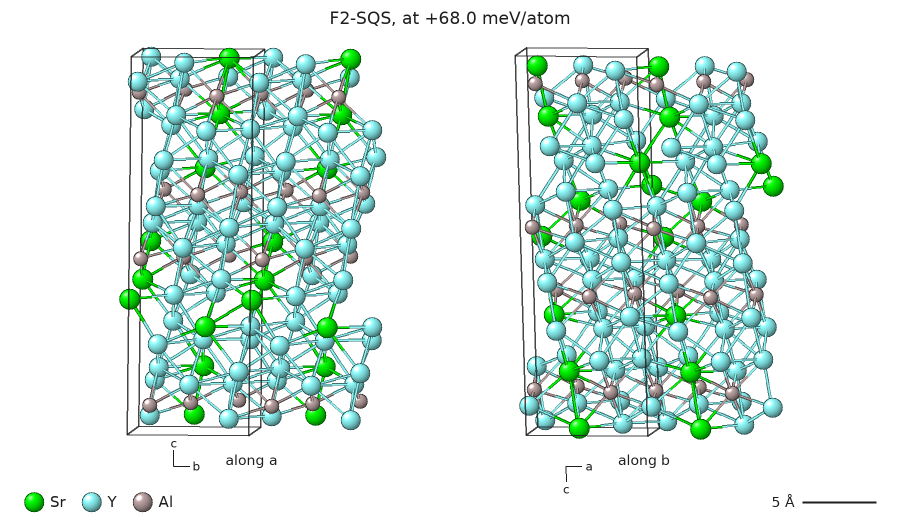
F2-SQS, at +68.0 meV/atom, seen along a (left) and along b (right), with its conventional cell outlined.

## Framework F3

Framework F3 was taken from state S3. In its cell of 60 atoms, Sr and Y share sites, which gives 1677106640 arrangements. With the shared sites taken as alike it has space group Cm, and 6 symmetry operations map the cell on itself. 931 distinct ones were relaxed. A lattice cluster expansion proposed most of them, by importance sampling, but every energy is the potential's own.

The lowest ordering of F3:
Cm; a 12.630, b 3.727, c 26.609, α 90.0, β 94.2, γ 90.0
Sr 2a 0.413 0.000 0.235
Sr 2a 0.138 0.000 0.154
Sr 2a 0.184 0.500 0.305
Y 2a 0.246 0.000 0.423
Y 2a 0.274 0.500 0.655
Y 2a 0.374 0.500 0.102
Y 2a 0.490 0.500 0.840
Y 2a 0.468 0.500 0.378
Y 2a 0.003 0.500 0.617
Y 2a 0.207 0.000 0.023
Y 2a 0.151 0.500 0.919
Y 2a 0.177 0.000 0.546
Y 2a 0.424 0.500 0.967
Y 2a 0.403 0.500 0.508
Y 2a 0.434 0.000 0.738
Y 2a 0.215 0.500 0.790
Al 2a 0.319 0.000 0.879
Al 2a 0.028 0.500 0.052
Al 2a 0.114 0.000 0.704
Al 2a 0.068 0.500 0.461
Sr has 9 or 12 neighbours at 3.52–4.43 Å (uncounted ones from 3.50, among them Al); Y has 12 to 14 neighbours at 3.06–4.26 Å (uncounted ones from 3.95); Al has 8 neighbours at 3.06–3.50 Å.
Volume 31.23 Å³/atom. Energy +1.5 meV/atom.

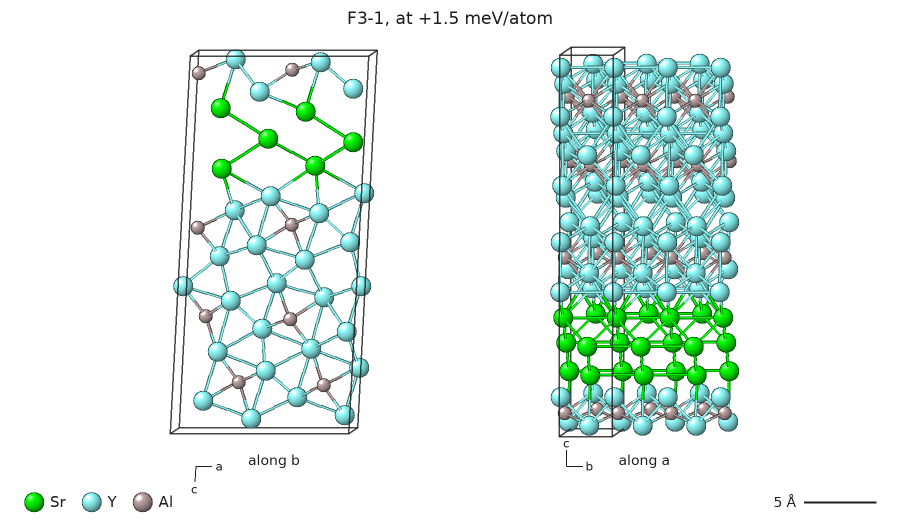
F3-1, at +1.5 meV/atom, seen along b (left) and along a (right), with its conventional cell outlined.

The special quasirandom structure of F3, relaxed:
P1; a 8.442, b 8.449, c 26.136, α 86.6, β 86.7, γ 83.4
Sr 0.346 0.687 0.844
Sr 0.871 0.879 0.170
Sr 0.153 0.155 0.127
Sr 0.507 0.502 0.602
Sr 0.368 0.367 0.938
Sr 0.685 0.347 0.843
Sr 0.169 0.840 0.604
Sr 0.952 0.627 0.796
Sr 0.970 0.638 0.289
Y 0.729 0.732 0.404
Y 0.569 0.909 0.652
Y 0.478 0.805 0.123
Y 0.348 0.674 0.357
Y 0.834 0.170 0.607
Y 0.807 0.809 0.040
Y 0.702 0.023 0.933
Y 0.793 0.802 0.532
Y 0.423 0.765 0.986
Y 0.567 0.576 0.238
Y 0.404 0.742 0.484
Y 0.569 0.576 0.731
Y 0.626 0.956 0.795
Y 0.627 0.978 0.294
Y 0.391 0.068 0.402
Y 0.233 0.240 0.651
Y 0.025 0.029 0.847
Y 0.007 0.017 0.355
Y 0.484 0.131 0.041
Y 0.468 0.127 0.531
Y 0.082 0.079 0.984
Y 0.276 0.918 0.240
Y 0.065 0.075 0.486
Y 0.234 0.913 0.733
Y 0.550 0.214 0.170
Y 0.286 0.279 0.790
Y 0.306 0.295 0.287
Y 0.069 0.395 0.401
Y 0.906 0.563 0.651
Y 0.806 0.478 0.125
Y 0.665 0.337 0.357
Y 0.131 0.484 0.040
Y 0.018 0.703 0.934
Y 0.120 0.457 0.530
Y 0.763 0.427 0.985
Y 0.906 0.253 0.242
Y 0.743 0.401 0.485
Y 0.910 0.228 0.733
Y 0.222 0.548 0.166
Al 0.681 0.692 0.896
Al 0.819 0.159 0.072
Al 0.887 0.892 0.701
Al 0.732 0.067 0.442
Al 0.363 0.028 0.891
Al 0.480 0.477 0.072
Al 0.560 0.226 0.705
Al 0.401 0.404 0.446
Al 0.027 0.355 0.895
Al 0.154 0.820 0.072
Al 0.227 0.558 0.704
Al 0.068 0.737 0.442
Sr has 11 to 14 neighbours at 3.16–4.10 Å (uncounted ones from 3.48); Y has 11 to 14 neighbours at 3.02–4.18 Å (uncounted ones from 3.29); Al has 8 neighbours at 3.02–3.48 Å.
Volume 30.77 Å³/atom. Energy +68.4 meV/atom.

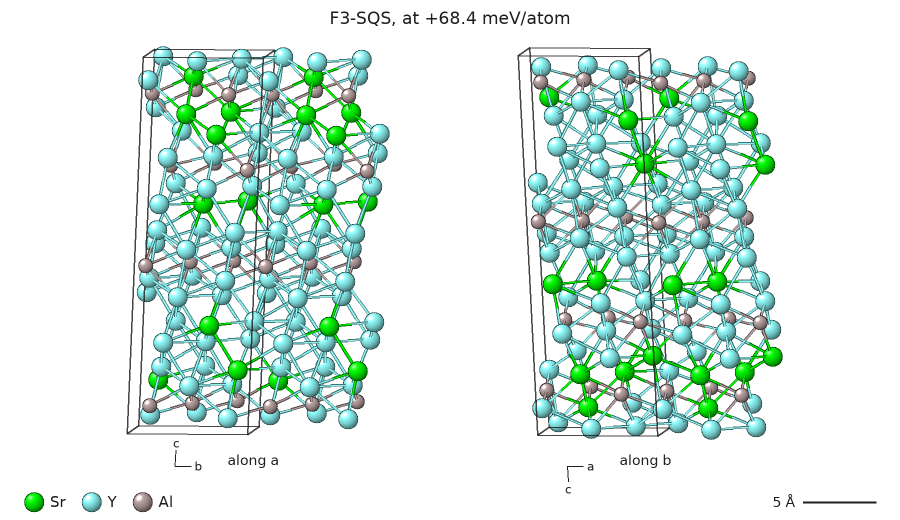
F3-SQS, at +68.4 meV/atom, seen along a (left) and along b (right), with its conventional cell outlined.

## Competing phases

75 phases of these elements were relaxed in the same potential. They are known or predicted structures, some with an element swapped. The lowest mixture of them with the composition Sr3Y13Al4, by shares of the atoms, with formation energies in eV per atom:
0.2500 of Y (P63/mmc), 0.0000
0.6000 of Y2Al (Pnma), -0.3503
0.1500 of Sr (Fm-3m), 0.0000
The mixture's formation energy is -0.2102 and that of the lowest state of Sr3Y13Al4 is -0.1411 eV per atom, so the crystal lies 69.1 meV/atom above the mixture at 0 K, without zero-point energy. At 0 K in this potential, Sr3Y13Al4 is unstable against decomposition into Y, Y2Al and Sr. A competing phase that the list lacks would raise that height.

Other phases, with the space group that each started in, its formation energy in eV per atom and its height in meV per atom above that mixture's plane:
Sr (P63/mmc) 0.001, +1
Y3Al2 (I4/mcm) -0.411, +9
Sr (Im-3m) 0.009, +9
Y (R-3m) 0.011, +11
Y3Al2 (P42/mnm) -0.406, +14
Y5Al3 (I4/mcm) -0.378, +16
Y2Al (P63/mmc) -0.332, +18
Y (P63/mmc) 0.018, +18
Y3Al (Immm) -0.230, +32
Y4Al (I4/m) -0.174, +36
Y (Fm-3m) 0.040, +40
Y5Al (P4/mmm) -0.135, +40
YAl (Pbcm) -0.484, +41
Y5Al3 (P63/mcm) -0.352, +42
Y5Al4 (C2/m) -0.422, +45
Y16Al13 (P-62m) -0.426, +45
YAl (Cmcm) -0.480, +45
Y3Al (P63/mmc) -0.213, +50
YAl (Cmcm) -0.471, +55
YAl (Pm-3m) -0.464, +62
Y3Al (Pm-3m) -0.197, +66
Y3Al4 (Immm) -0.504, +97
Y2Al3 (Fdd2) -0.516, +115
YAl2 (Fd-3m) -0.581, +119
Y6Al7 (R-3m) -0.442, +124
Y3Al5 (Cmcm) -0.518, +139
Sr5Al (P4/mmm) -0.033, +143
YAl2 (P6/mmm) -0.552, +149
Sr8Al3 (P-1) -0.097, +190
Sr28Al11 (Imm2) -0.101, +196
Sr2Al (C2/m) -0.138, +213
Sr11Al7 (Fm-3m) -0.172, +237
Sr5Al3 (I4/mcm) -0.150, +244
Sr3Al2 (Cmmm) -0.158, +263
Sr8Al7 (P213) -0.223, +267
SrAl (Pmmn) -0.229, +296
Sr13Al14 (C2/m) -0.230, +315
YAl3 (P63/mmc) -0.472, +316
YAl3 (R-3m) -0.472, +316
SrAl (P213) -0.204, +322
Sr4Al5 (P63/mmc) -0.262, +322
YAl3 (P63/mmc) -0.466, +322
Sr3Al2 (P213) -0.098, +322
SrAl (Fdd2) -0.203, +323
Sr5Al6 (P-6m2) -0.246, +327
Sr7Al10 (R-3m) -0.274, +345
Sr3Al4 (Immm) -0.234, +367
Sr3Al5 (P63/mmc) -0.283, +374
Sr5Al9 (R-3m) -0.293, +382
Sr7Al13 (P-3m1) -0.292, +391
SrAl2 (Imma) -0.306, +395
Sr2Al3 (Fdd2) -0.227, +403
SrAl2 (Fd-3m) -0.286, +415
SrAl2 (P4/nmm) -0.277, +423
Y3Al11 (Immm) -0.367, +458
YAl4 (Imma) -0.368, +472
Sr3Al8 (Immm) -0.267, +497
SrAl3 (P63/mmc) -0.233, +555
SrAl4 (I4/mmm) -0.262, +578
YAl5 (P6322) -0.279, +597
SrAl3 (P63/mmc) -0.188, +600
Sr2Al7 (P-3m1) -0.211, +606
Sr3Al11 (Immm) -0.217, +608
SrAl5 (P6/mmm) -0.145, +731
SrAl12 (I4/mmm) -0.051, +919
Al (Fm-3m) 0.000, +1051
Al (P63/mmc) 0.014, +1065
Al (P63/mmc) 0.034, +1085
Al (Im-3m) 0.101, +1152

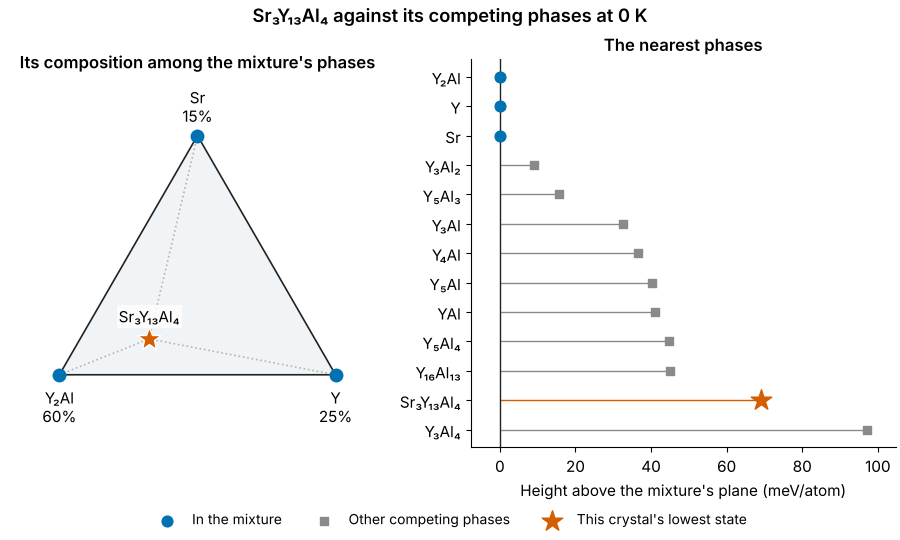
At 0 K the lowest state of Sr3Y13Al4 lies 69.1 meV/atom above the lowest mixture of the competing phases that were tried, which by shares of the atoms is 60% Y2Al, 25% Y and 15% Sr. On the right, the lowest form of each nearby phase is set against a plane through the mixture's energies.

## The polymorphs against temperature

A polymorph is one ordered structure, or one framework with all its orderings, and states of nearly the same structure count as one. Its free energy is its static energy, with the free energy of its own orderings if it has any, plus harmonic vibrations, which for a framework are interpolated between those of up to three orderings. The symmetry copies of a framework's lowest ordering don't count as entropy in it. Polymorphs don't mix: at each temperature the crystal takes the one of lowest free energy. The harmonic estimate flatters floppy frameworks, above all when hot, and knows nothing of melting. Orderings are worked out for only a few frameworks at most, so any other polymorph has no entropy of mixing, and its free energy is an upper bound.

The polymorphs in order of free energy at 300 K, with the space group (at a tolerance of its own, so it can differ from the other tables') and the volume in Å³/atom of the lowest state, and the energy in meV per atom above the products: static, and then the free energy at 100, 300, 600 and 900 K:
F2, Cm, 31.24: +69.5; +69.7, +70.0, +70.0, +69.4 (orderings of one framework)
F1, C2/m, 31.30: +69.1; +69.5, +70.0, +70.2, +68.9 (orderings of one framework)
S14, Cm, 31.64: +72.4; +71.5, +70.2, +68.1, +66.0
S6, P1, 31.67: +71.7; +71.4, +70.9, +70.2, +69.6
S5, P1, 31.32: +71.6; +71.4, +71.0, +70.6, +70.2
F3, Cm, 31.23: +70.6; +70.8, +71.0, +71.3, +70.8 (orderings of one framework)
S11, P1, 31.61: +72.1; +71.8, +71.1, +70.2, +69.3
S10, P1, 31.31: +72.0; +71.8, +71.4, +70.9, +70.4
S17, P1, 31.63: +72.8; +72.4, +71.8, +70.8, +70.0
S19, P1, 31.38: +73.0; +72.5, +71.9, +71.0, +70.1
S18, P1, 31.56: +73.0; +72.6, +72.0, +71.2, +70.4
S16, P1, 31.45: +72.7; +72.5, +72.2, +71.7, +71.3
S24, P1, 31.55: +73.3; +72.9, +72.2, +71.3, +70.4
S30, P1, 31.55: +73.5; +73.0, +72.3, +71.2, +70.2
S85, Cm, 31.54: +76.3; +75.3, +73.9, +71.8, +69.8

Would Sr3Y13Al4 split into other compounds? At each temperature in K, its lowest polymorph, that polymorph's free energy in meV per atom above the products', so that it splits where this is positive, and the reaction:
0 (static): S1, +69.1; Sr3Y13Al4 → 5 Y + 4 Y2Al + 3 Sr
100: F1, +69.5; Sr3Y13Al4 → 5 Y + 4 Y2Al + 3 Sr
200: F1, +69.8; Sr3Y13Al4 → 5 Y + 4 Y2Al + 3 Sr
300: F2, +70.0; Sr3Y13Al4 → 5 Y + 4 Y2Al + 3 Sr
450: S14, +69.1; Sr3Y13Al4 → 5 Y + 4 Y2Al + 3 Sr
600: S14, +68.1; Sr3Y13Al4 → 5 Y + 4 Y2Al + 3 Sr
750: S14, +67.0; Sr3Y13Al4 → 5 Y + 4 Y2Al + 3 Sr
900: S14, +66.0; Sr3Y13Al4 → 5 Y + 4 Y2Al + 3 Sr

In this potential, at 100, 200, 300, 450, 600, 750 and 900 K Sr3Y13Al4 is unstable, and would split into Sr, Y and Y2Al. The products are the lowest mixture of the competing phases at each temperature, as ordered harmonic solids or ideal gases at 1 bar. There are no liquids, so a temperature at which a gas appears is rough. They form no solid solutions, which flatters a hot crystal. Nothing here says how fast it would split.

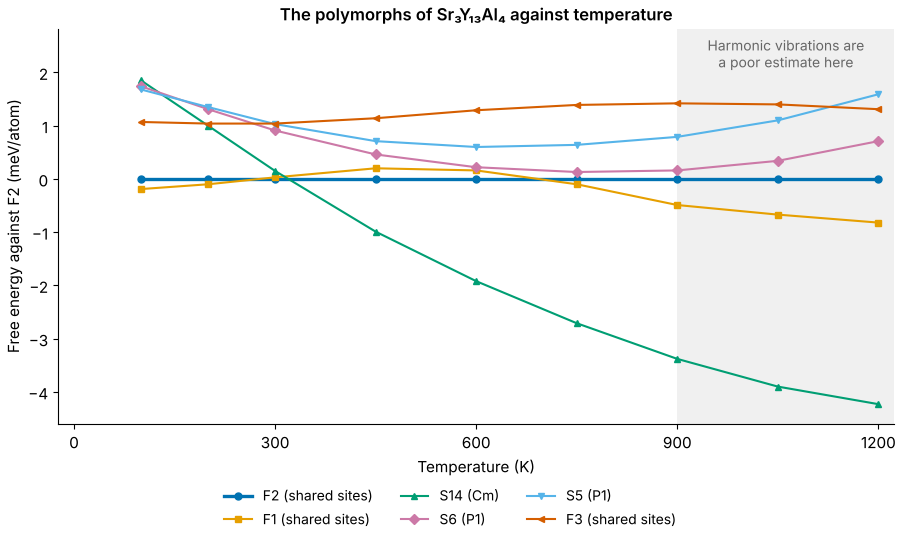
The free energies of the 6 polymorphs that come nearest to the lowest at some temperature up to 900 K, each with harmonic vibrations and any orderings of its own. The lowest is F1 from 100 to 200 K, F2 at 300 K and S14 from 450 to 900 K. The next is F1 at 300 K, 0.0 meV/atom higher, and F1 at 900 K, 2.9 meV/atom higher.

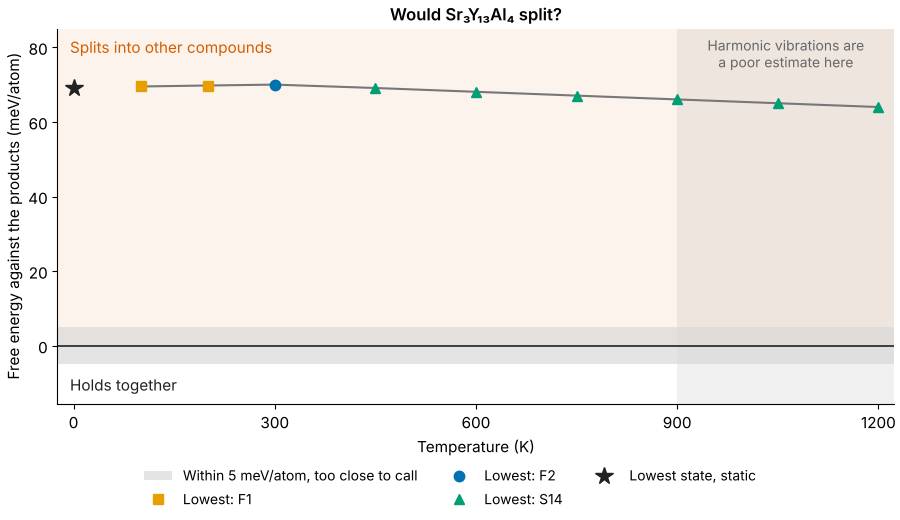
The free energy of the lowest polymorph against the lowest products at each temperature, in the learned potential with harmonic vibrations on both sides. It lies at +70.0 meV/atom at 300 K and +66.0 at 900 K. The products are Sr, Y and Y2Al at 300 K, and the same at 900 K. They form no solid solutions, and nothing is allowed to melt.
